# The statistical mechanics of Cs15Na3Nb2V2AsPO24

The nominal charges in Cs15Na3Nb2V2AsPO24 are Cs +1, Na +1, Nb +5, V +5, As +5, P +5 and O -2. This works out the orderings within each of its polymorphs, which polymorph is lowest at each temperature, and whether it would split into other compounds. These energies come from a learned interatomic potential, not from DFT, and are for static structures at zero pressure. Heights are in meV per atom above the lowest state that the search found. A structure is given by its space group, its conventional cell in Å and degrees, and one atom of each site, with its Wyckoff position and fractional coordinates. Wave vectors and meshes refer to the primitive cell that was calculated, which isn't always the one printed. An atom's neighbours are those within 1.2 times the distance of its nearest, with each distance scaled by the two atoms' covalent radii, and any within the sum of those radii.

## Exchanges

The energy in eV to exchange two atoms and relax, from the cheapest to the dearest exchange tried:
In S1, in a cell of 48 atoms: Na with P, 9.47 to 16.18; Na with V, 6.04 to 8.47; Na with As, 6.75 to 12.56; Na with Nb, 8.44 to 12.20; Na with Cs, 0.03 to 1.23; P with V, 0.05 to 0.11; P with As, 0.04; P with Nb, 0.28; V with As, 0.01 to 0.05; V with Nb, 0.01 to 0.11; As with Nb, 0.14 to 0.17; Nb with Cs, 6.54 to 11.33.
In S32, in a cell of 48 atoms: Na with P, 10.78 to 15.64; Na with V, 7.35 to 11.70; Na with As, 8.20 to 12.77; Na with Nb, 5.22 to 9.47; Na with Cs, 0.56 to 1.18; P with V, 0.05 to 0.13; P with As, 0.10; P with Nb, 0.31; V with As, 0.01 to 0.02; V with Nb, 0.07 to 0.15; As with Nb, 0.00 to 0.10; Nb with Cs, 6.76 to 15.03.
In S128, in a cell of 48 atoms: Na with P, 10.90 to 16.33; Na with V, 9.19 to 11.82; Na with As, 8.52 to 12.92; Na with Nb, 4.89 to 12.64; Na with Cs, 0.32 to 1.42; P with V, 0.09 to 0.14; P with As, 0.05; P with Nb, 0.25 to 0.37; V with As, 0.04 to 0.07; V with Nb, 0.04 to 0.13; As with Nb, 0.19 to 0.20; Nb with Cs, 6.66 to 14.89.
In S2307, in a cell of 48 atoms: Na with P, 7.50 to 14.92; Na with V, 2.43 to 12.92; Na with As, 4.30 to 11.63; Na with Nb, 2.71 to 15.00; Na with Cs, -1.00 to 0.48; P with V, -0.38 to -0.02; P with As, -0.35; P with Nb, -0.16 to -0.01; V with As, -0.02 to 0.01; V with Nb, -0.11 to 0.03; As with Nb, -0.12 to 0.07; Nb with Cs, 9.40 to 13.87.

## Framework F1

Framework F1 was taken from state S1. In its cell of 48 atoms, P, V, As and Nb share sites, which gives 180 arrangements. With the shared sites taken as alike it has space group P1, and 1 symmetry operations map the cell on itself. Symmetry leaves 180 distinct ones, and all were relaxed.

The lowest ordering of F1:
P1; a 8.444, b 8.718, c 14.242, α 89.3, β 74.3, γ 88.4
Cs 0.589 0.518 0.791
Cs 0.073 0.496 0.845
Cs 0.696 0.267 0.004
Cs 0.959 0.791 0.664
Cs 0.569 0.000 0.827
Cs 0.916 0.480 0.193
Cs 0.751 0.989 0.491
Cs 0.142 0.191 0.350
Cs 0.288 0.704 0.058
Cs 0.917 0.013 0.164
Cs 0.255 0.517 0.490
Cs 0.078 0.976 0.873
Cs 0.741 0.526 0.488
Cs 0.356 0.239 0.661
Cs 0.537 0.793 0.302
Na 0.274 0.971 0.515
Na 0.405 0.049 0.139
Na 0.425 0.442 0.201
Nb 0.902 0.254 0.664
Nb 0.744 0.738 0.015
V 0.102 0.765 0.323
V 0.582 0.253 0.337
As 0.242 0.237 0.008
P 0.428 0.765 0.637
O 0.953 0.460 0.649
O 0.459 0.772 0.524
O 0.281 0.044 0.009
O 0.953 0.725 0.032
O 0.617 0.582 0.086
O 0.696 0.232 0.646
O 0.648 0.926 0.058
O 0.055 0.137 0.573
O 0.289 0.309 0.107
O 0.768 0.724 0.882
O 0.783 0.217 0.335
O 0.189 0.584 0.292
O 0.900 0.765 0.320
O 0.041 0.269 0.015
O 0.114 0.815 0.437
O 0.358 0.311 0.903
O 0.552 0.448 0.335
O 0.208 0.896 0.239
O 0.894 0.196 0.791
O 0.350 0.611 0.676
O 0.310 0.901 0.681
O 0.451 0.173 0.440
O 0.595 0.779 0.661
O 0.540 0.182 0.234
Cs has 5 to 9 O at 2.82–3.71 Å (uncounted ones from 3.44); Na has 5 O at 2.30–2.53 Å; Nb has 4 O at 1.84–1.86 Å; V has 4 O at 1.71–1.73 Å; As has 4 O at 1.69–1.70 Å; P has 4 O at 1.55–1.56 Å.
Volume 21.02 Å³/atom. Energy 0.0 meV/atom.

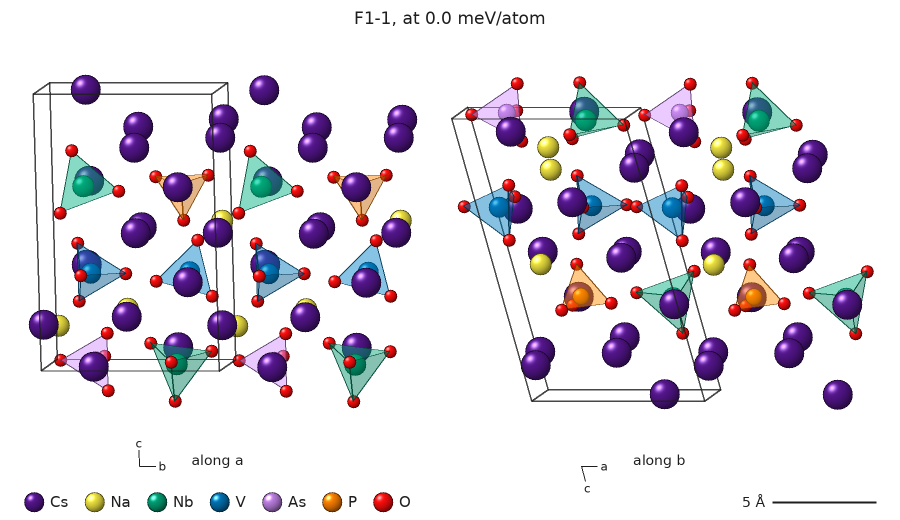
F1-1, at 0.0 meV/atom, seen along a (left) and along b (right), with its conventional cell outlined. Polyhedra are drawn round Nb, V, As and P, and the bonds of Cs and Na are left out.

The special quasirandom structure of F1, relaxed:
P1; a 8.420, b 8.668, c 14.374, α 89.6, β 74.4, γ 88.4
Cs 0.611 0.495 0.785
Cs 0.071 0.484 0.839
Cs 0.687 0.276 0.006
Cs 0.968 0.785 0.670
Cs 0.577 0.005 0.824
Cs 0.918 0.488 0.190
Cs 0.764 0.987 0.496
Cs 0.140 0.195 0.343
Cs 0.292 0.705 0.041
Cs 0.924 0.010 0.160
Cs 0.251 0.520 0.492
Cs 0.054 0.996 0.878
Cs 0.763 0.518 0.492
Cs 0.365 0.232 0.656
Cs 0.537 0.799 0.305
Na 0.253 0.983 0.514
Na 0.406 0.043 0.134
Na 0.415 0.456 0.200
Nb 0.582 0.254 0.336
Nb 0.743 0.739 0.012
V 0.430 0.761 0.644
V 0.101 0.764 0.322
As 0.239 0.244 0.011
P 0.907 0.246 0.661
O 0.961 0.416 0.644
O 0.446 0.789 0.523
O 0.281 0.050 0.006
O 0.951 0.725 0.031
O 0.610 0.591 0.086
O 0.734 0.232 0.644
O 0.655 0.935 0.046
O 0.033 0.137 0.592
O 0.276 0.309 0.114
O 0.770 0.715 0.880
O 0.799 0.215 0.337
O 0.176 0.577 0.299
O 0.899 0.772 0.318
O 0.038 0.274 0.014
O 0.111 0.822 0.435
O 0.359 0.329 0.912
O 0.550 0.465 0.334
O 0.214 0.887 0.235
O 0.896 0.204 0.768
O 0.353 0.581 0.676
O 0.303 0.904 0.709
O 0.436 0.172 0.444
O 0.624 0.770 0.662
O 0.540 0.181 0.225
Cs has 4 to 8 O at 2.83–3.77 Å (uncounted ones from 3.40); Na has 4 or 5 O at 2.29–2.64 Å; Nb has 4 O at 1.84–1.86 Å; V has 4 O at 1.71–1.73 Å; As has 4 O at 1.69–1.70 Å; P has 4 O at 1.55–1.56 Å.
Volume 21.04 Å³/atom. Energy +5.3 meV/atom.

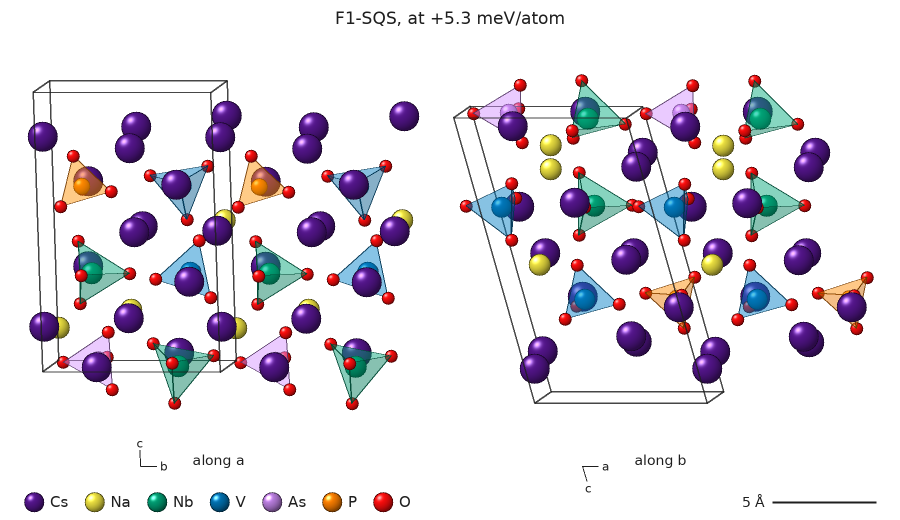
F1-SQS, at +5.3 meV/atom, seen along a (left) and along b (right), with its conventional cell outlined. Polyhedra are drawn round Nb, V, As and P, and the bonds of Cs and Na are left out.

## Framework F2

Framework F2 was taken from state S32. In its cell of 48 atoms, P, V, As and Nb share sites, which gives 180 arrangements. With the shared sites taken as alike it has space group P1, and 1 symmetry operations map the cell on itself. Symmetry leaves 180 distinct ones, and all were relaxed.

The lowest ordering of F2:
P1; a 8.442, b 8.717, c 14.245, α 89.3, β 74.3, γ 88.4
Cs 0.997 0.224 0.541
Cs 0.834 0.728 0.861
Cs 0.172 0.765 0.158
Cs 0.991 0.744 0.513
Cs 0.835 0.261 0.832
Cs 0.274 0.486 0.328
Cs 0.615 0.515 0.671
Cs 0.060 0.440 0.017
Cs 0.506 0.767 0.459
Cs 0.669 0.237 0.159
Cs 0.487 0.248 0.495
Cs 0.659 0.775 0.156
Cs 0.877 0.039 0.332
Cs 0.206 0.952 0.726
Cs 0.455 0.041 0.970
Na 0.191 0.220 0.182
Na 0.324 0.297 0.807
Na 0.344 0.689 0.869
Nb 0.662 0.986 0.683
Nb 0.820 0.503 0.332
V 0.020 0.013 0.991
V 0.500 0.501 0.005
As 0.161 0.484 0.676
P 0.345 0.014 0.304
O 0.614 0.481 0.314
O 0.960 0.517 0.682
O 0.369 0.421 0.107
O 0.870 0.708 0.317
O 0.208 0.557 0.775
O 0.702 0.465 0.003
O 0.199 0.292 0.677
O 0.107 0.833 0.960
O 0.813 0.443 0.458
O 0.277 0.558 0.570
O 0.126 0.145 0.908
O 0.972 0.387 0.240
O 0.227 0.150 0.348
O 0.686 0.972 0.550
O 0.818 0.013 0.987
O 0.511 0.028 0.329
O 0.872 0.973 0.700
O 0.031 0.063 0.105
O 0.567 0.174 0.726
O 0.458 0.430 0.902
O 0.267 0.859 0.344
O 0.536 0.830 0.754
O 0.470 0.696 0.003
O 0.376 0.020 0.192
Cs has 5 to 9 O at 2.82–3.71 Å (uncounted ones from 3.44); Na has 5 O at 2.30–2.53 Å; Nb has 4 O at 1.84–1.86 Å; V has 4 O at 1.71–1.73 Å; As has 4 O at 1.69–1.70 Å; P has 4 O at 1.55–1.56 Å.
Volume 21.02 Å³/atom. Energy 0.0 meV/atom.

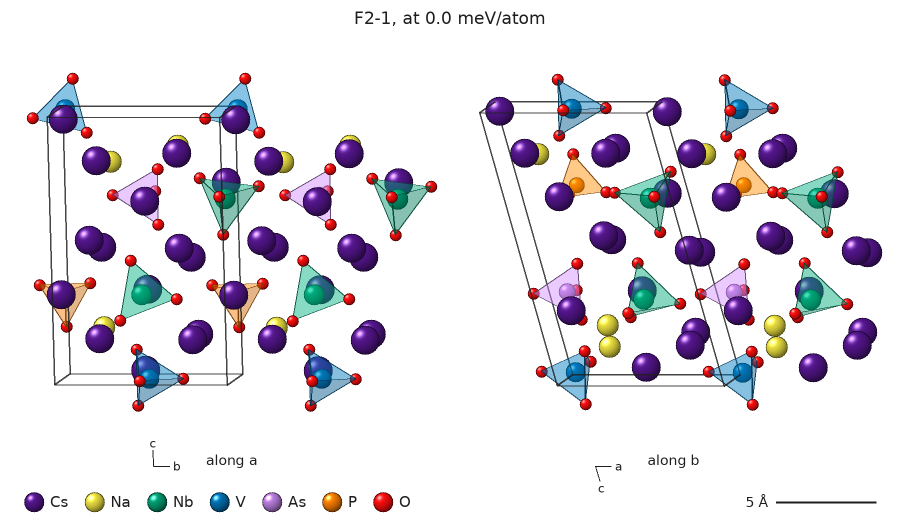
F2-1, at 0.0 meV/atom, seen along a (left) and along b (right), with its conventional cell outlined. Polyhedra are drawn round Nb, V, As and P, and the bonds of Cs and Na are left out.

The special quasirandom structure of F2, relaxed:
P1; a 8.513, b 8.714, c 14.311, α 90.3, β 107.1, γ 90.2
Cs 0.494 0.264 0.459
Cs 0.343 0.762 0.156
Cs 0.650 0.743 0.831
Cs 0.494 0.752 0.492
Cs 0.364 0.242 0.182
Cs 0.359 0.456 0.658
Cs 0.721 0.523 0.308
Cs 0.974 0.468 0.048
Cs 0.999 0.757 0.523
Cs 0.162 0.248 0.840
Cs 0.997 0.246 0.498
Cs 0.150 0.729 0.823
Cs 0.771 0.035 0.670
Cs 0.135 0.977 0.330
Cs 0.548 0.039 0.994
Na 0.654 0.261 0.824
Na 0.843 0.211 0.200
Na 0.828 0.793 0.164
Nb 0.995 0.988 0.005
Nb 0.518 0.494 0.010
V 0.824 0.503 0.647
V 0.315 0.992 0.670
As 0.165 0.507 0.319
P 0.670 0.998 0.345
O 0.030 0.463 0.682
O 0.357 0.521 0.307
O 0.520 0.445 0.884
O 0.802 0.690 0.680
O 0.045 0.644 0.249
O 0.306 0.483 0.016
O 0.085 0.331 0.280
O 0.973 0.781 0.977
O 0.752 0.491 0.522
O 0.177 0.530 0.438
O 0.939 0.022 0.120
O 0.716 0.377 0.698
O 0.325 0.065 0.560
O 0.744 0.989 0.458
O 0.210 0.041 0.016
O 0.121 0.020 0.679
O 0.481 0.980 0.320
O 0.858 0.098 0.903
O 0.711 0.159 0.312
O 0.644 0.352 0.097
O 0.349 0.797 0.670
O 0.743 0.871 0.295
O 0.602 0.690 0.045
O 0.456 0.076 0.769
Cs has 5 to 8 O at 2.86–3.52 Å (uncounted ones from 3.51); Na has 4 O at 2.25–2.36 Å; Nb has 4 O at 1.84–1.87 Å; V has 4 O at 1.72–1.73 Å; As has 4 O at 1.69–1.70 Å; P has 4 O at 1.55 Å.
Volume 21.14 Å³/atom. Energy +2.3 meV/atom.

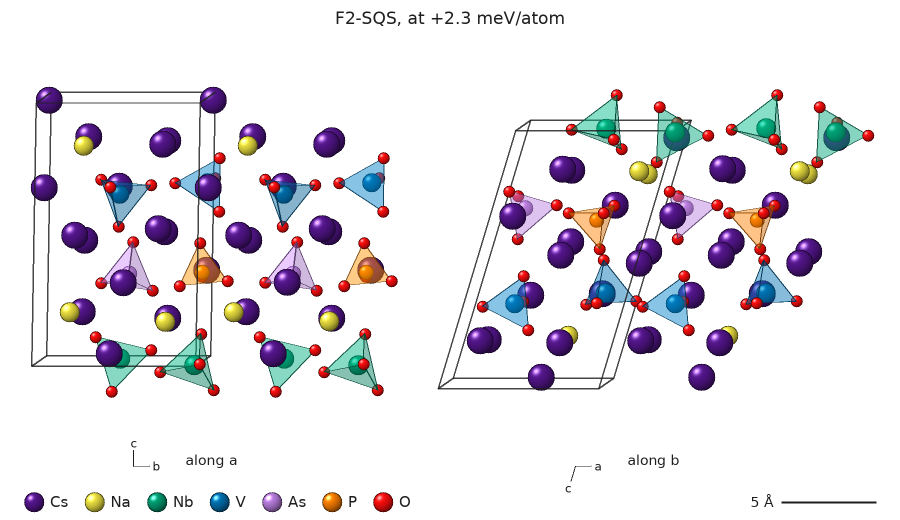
F2-SQS, at +2.3 meV/atom, seen along a (left) and along b (right), with its conventional cell outlined. Polyhedra are drawn round Nb, V, As and P, and the bonds of Cs and Na are left out.

## Framework F3

Framework F3 was taken from state S128. In its cell of 48 atoms, P, V, As and Nb share sites, which gives 180 arrangements. With the shared sites taken as alike it has space group P1, and 1 symmetry operations map the cell on itself. Symmetry leaves 180 distinct ones, and all were relaxed.

The lowest ordering of F3:
P1; a 8.869, b 10.625, c 12.350, α 104.1, β 90.1, γ 114.3
Cs 0.117 0.234 0.149
Cs 0.442 0.891 0.306
Cs 0.676 0.872 0.059
Cs 0.030 0.579 0.207
Cs 0.259 0.550 0.483
Cs 0.444 0.899 0.833
Cs 0.696 0.526 0.987
Cs 0.081 0.542 0.784
Cs 0.305 0.210 0.836
Cs 0.578 0.234 0.162
Cs 0.772 0.559 0.487
Cs 0.350 0.217 0.441
Cs 0.684 0.921 0.576
Cs 0.909 0.827 0.811
Cs 0.927 0.892 0.315
Na 0.297 0.574 0.017
Na 0.649 0.245 0.648
Na 0.049 0.206 0.618
Nb 0.847 0.228 0.890
Nb 0.190 0.897 0.581
V 0.185 0.903 0.071
V 0.488 0.532 0.731
As 0.848 0.225 0.378
P 0.532 0.564 0.265
O 0.434 0.427 0.303
O 0.242 0.013 0.205
O 0.974 0.800 0.054
O 0.410 0.030 0.625
O 0.571 0.697 0.366
O 0.923 0.380 0.339
O 0.293 0.796 0.048
O 0.430 0.569 0.166
O 0.847 0.067 0.920
O 0.458 0.591 0.870
O 0.300 0.401 0.661
O 0.699 0.564 0.229
O 0.025 0.392 0.976
O 0.233 0.006 0.978
O 0.635 0.464 0.726
O 0.646 0.231 0.922
O 0.140 0.760 0.660
O 0.695 0.220 0.461
O 0.770 0.088 0.259
O 0.866 0.226 0.740
O 0.052 0.990 0.616
O 0.553 0.672 0.671
O 0.004 0.209 0.443
O 0.153 0.805 0.429
Cs has 4 to 9 O at 2.78–3.53 Å (uncounted ones from 3.49); Na has 4 O at 2.21–2.35 Å; Nb has 4 O at 1.84–1.86 Å; V has 4 O at 1.71–1.74 Å; As has 4 O at 1.69–1.70 Å; P has 4 O at 1.55 Å.
Volume 21.29 Å³/atom. Energy +5.3 meV/atom.

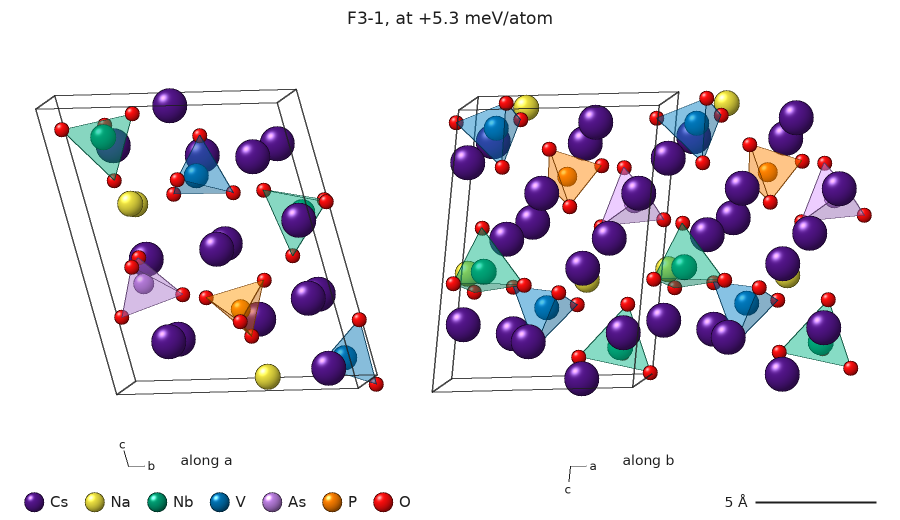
F3-1, at +5.3 meV/atom, seen along a (left) and along b (right), with its conventional cell outlined. Polyhedra are drawn round Nb, V, As and P, and the bonds of Cs and Na are left out.

The special quasirandom structure of F3, relaxed:
P1; a 8.823, b 10.606, c 12.455, α 75.4, β 89.6, γ 65.8
Cs 0.900 0.214 0.859
Cs 0.553 0.899 0.691
Cs 0.331 0.867 0.943
Cs 0.949 0.583 0.793
Cs 0.739 0.548 0.515
Cs 0.563 0.898 0.166
Cs 0.286 0.535 0.013
Cs 0.931 0.536 0.227
Cs 0.693 0.212 0.155
Cs 0.424 0.226 0.841
Cs 0.225 0.556 0.514
Cs 0.659 0.209 0.567
Cs 0.312 0.921 0.414
Cs 0.086 0.829 0.185
Cs 0.072 0.892 0.689
Na 0.714 0.583 0.997
Na 0.359 0.244 0.352
Na 0.942 0.207 0.375
Nb 0.158 0.229 0.112
Nb 0.809 0.898 0.417
V 0.471 0.565 0.741
V 0.151 0.226 0.619
As 0.509 0.531 0.268
P 0.815 0.903 0.930
O 0.594 0.409 0.708
O 0.760 0.999 0.808
O 0.006 0.813 0.945
O 0.589 0.028 0.371
O 0.429 0.707 0.626
O 0.066 0.383 0.656
O 0.723 0.803 0.956
O 0.564 0.589 0.851
O 0.157 0.068 0.081
O 0.541 0.593 0.134
O 0.692 0.398 0.336
O 0.286 0.557 0.776
O 0.981 0.395 0.028
O 0.769 0.001 0.010
O 0.361 0.466 0.270
O 0.360 0.233 0.077
O 0.863 0.755 0.345
O 0.312 0.225 0.539
O 0.226 0.087 0.739
O 0.140 0.226 0.261
O 0.945 0.993 0.373
O 0.443 0.667 0.329
O 0.998 0.206 0.549
O 0.846 0.815 0.569
Cs has 5 to 8 O at 2.83–3.55 Å (uncounted ones from 3.48); Na has 4 O at 2.22–2.34 Å; Nb has 4 O at 1.84–1.86 Å; V has 4 O at 1.71–1.73 Å; As has 4 O at 1.69–1.70 Å; P has 4 O at 1.55–1.56 Å.
Volume 21.31 Å³/atom. Energy +8.5 meV/atom.

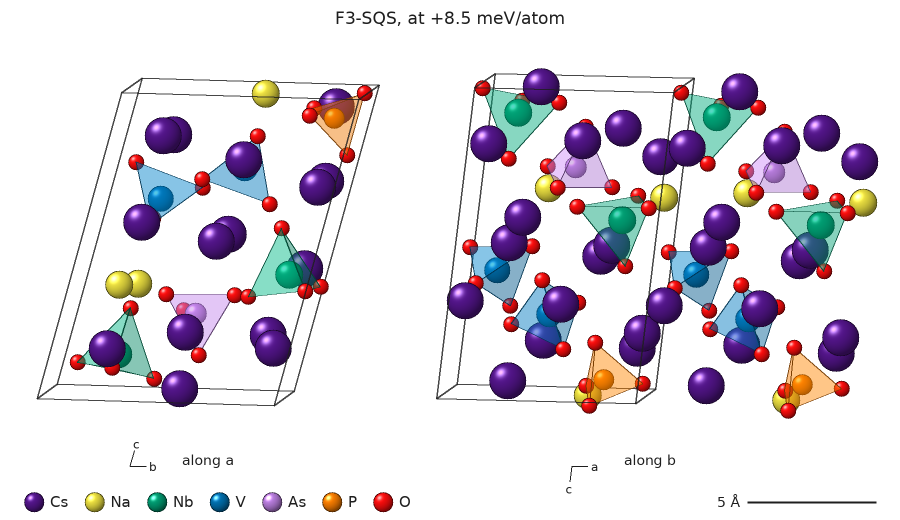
F3-SQS, at +8.5 meV/atom, seen along a (left) and along b (right), with its conventional cell outlined. Polyhedra are drawn round Nb, V, As and P, and the bonds of Cs and Na are left out.

## Framework F4

Framework F4 was taken from state S2307. In its cell of 48 atoms, P, V, As and Nb share sites, which gives 180 arrangements. With the shared sites taken as alike it has space group P1, and 1 symmetry operations map the cell on itself. Symmetry leaves 180 distinct ones, and all were relaxed.

The lowest ordering of F4:
P1; a 6.401, b 10.479, c 15.538, α 89.3, β 89.7, γ 84.8
Cs 0.428 0.333 0.093
Cs 0.034 0.839 0.085
Cs 0.594 0.639 0.168
Cs 0.487 0.015 0.238
Cs 0.937 0.200 0.154
Cs 0.610 0.599 0.395
Cs 0.064 0.586 0.531
Cs 0.508 0.946 0.489
Cs 0.478 0.313 0.567
Cs 0.962 0.189 0.414
Cs 0.479 0.012 0.736
Cs 0.634 0.307 0.862
Cs 0.982 0.871 0.824
Cs 0.477 0.677 0.917
Cs 0.062 0.494 0.768
Na 0.111 0.153 0.923
Na 0.095 0.500 0.257
Na 0.000 0.896 0.599
Nb 0.051 0.832 0.335
Nb 0.531 0.668 0.672
V 0.980 0.506 0.001
V 0.995 0.175 0.655
As 0.492 0.999 0.004
P 0.407 0.318 0.331
O 0.299 0.087 0.057
O 0.559 0.863 0.060
O 0.078 0.529 0.102
O 0.999 0.642 0.939
O 0.600 0.367 0.285
O 0.247 0.283 0.262
O 0.974 0.979 0.271
O 0.339 0.804 0.328
O 0.972 0.853 0.450
O 0.474 0.200 0.388
O 0.290 0.425 0.385
O 0.935 0.695 0.285
O 0.515 0.591 0.567
O 0.756 0.769 0.673
O 0.203 0.090 0.605
O 0.781 0.101 0.622
O 0.281 0.770 0.688
O 0.557 0.541 0.756
O 0.980 0.330 0.617
O 0.025 0.169 0.767
O 0.111 0.375 0.951
O 0.721 0.480 0.010
O 0.376 0.966 0.910
O 0.707 0.080 0.988
Cs has 5 to 10 O at 2.74–3.57 Å (uncounted ones from 3.47); Na has 4 or 5 O at 2.24–2.53 Å; Nb has 4 O at 1.83–1.87 Å; V has 4 O at 1.71–1.75 Å; As has 4 O at 1.69–1.70 Å; P has 4 O at 1.54–1.55 Å.
Volume 21.62 Å³/atom. Energy +30.8 meV/atom.

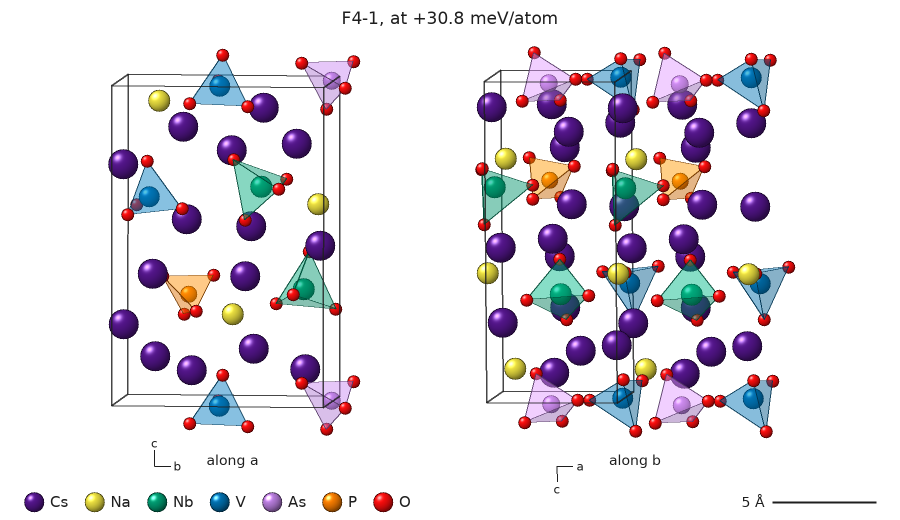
F4-1, at +30.8 meV/atom, seen along a (left) and along b (right), with its conventional cell outlined. Polyhedra are drawn round Nb, V, As and P, and the bonds of Cs and Na are left out.

The special quasirandom structure of F4, relaxed:
P1; a 6.324, b 10.528, c 15.613, α 89.5, β 90.0, γ 85.8
Cs 0.444 0.349 0.094
Cs 0.038 0.850 0.077
Cs 0.585 0.656 0.177
Cs 0.503 0.019 0.240
Cs 0.955 0.196 0.154
Cs 0.619 0.618 0.410
Cs 0.085 0.582 0.539
Cs 0.540 0.950 0.491
Cs 0.502 0.324 0.579
Cs 0.999 0.183 0.419
Cs 0.484 0.996 0.739
Cs 0.512 0.309 0.847
Cs 0.984 0.859 0.817
Cs 0.479 0.693 0.901
Cs 0.974 0.493 0.762
Na 0.056 0.153 0.916
Na 0.031 0.478 0.264
Na 0.061 0.901 0.588
Nb 0.068 0.829 0.334
Nb 0.965 0.495 0.995
V 0.500 0.008 0.001
V 0.011 0.168 0.653
As 0.444 0.327 0.337
P 0.482 0.665 0.676
O 0.343 0.098 0.070
O 0.571 0.866 0.052
O 0.006 0.497 0.113
O 0.026 0.649 0.945
O 0.657 0.389 0.290
O 0.268 0.288 0.262
O 0.986 0.974 0.272
O 0.359 0.806 0.324
O 0.995 0.848 0.449
O 0.523 0.196 0.396
O 0.305 0.434 0.400
O 0.946 0.690 0.287
O 0.549 0.628 0.585
O 0.661 0.730 0.723
O 0.229 0.093 0.604
O 0.804 0.080 0.625
O 0.279 0.760 0.672
O 0.429 0.544 0.727
O 0.973 0.320 0.614
O 0.046 0.167 0.763
O 0.129 0.361 0.947
O 0.686 0.472 0.972
O 0.339 0.980 0.914
O 0.725 0.081 0.971
Cs has 4 to 10 O at 2.77–3.62 Å (uncounted ones from 3.38); Na has 4 O at 2.28–2.64 Å; Nb has 4 O at 1.84–1.87 Å; V has 4 O at 1.71–1.74 Å; As has 4 O at 1.69–1.70 Å; P has 4 O at 1.54–1.57 Å.
Volume 21.60 Å³/atom. Energy +33.1 meV/atom.

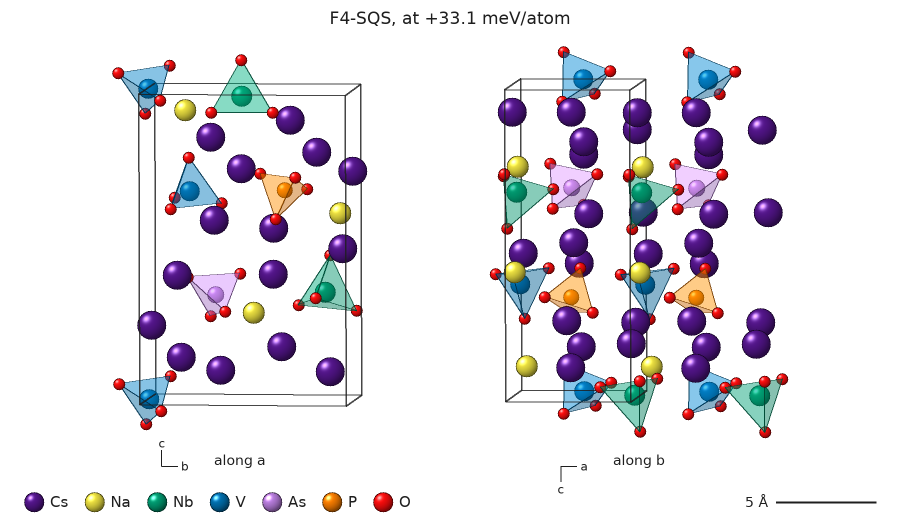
F4-SQS, at +33.1 meV/atom, seen along a (left) and along b (right), with its conventional cell outlined. Polyhedra are drawn round Nb, V, As and P, and the bonds of Cs and Na are left out.

## Competing phases

749 phases of these elements were relaxed in the same potential. They are known or predicted structures, some with an element swapped. The lowest mixture of them with the composition Cs15Na3Nb2V2AsPO24, by shares of the atoms, with formation energies in eV per atom:
0.1667 of Cs2NaVO4 (P21/m), -2.3209
0.1667 of Cs3VO4 (Pnma), -2.2965
0.1667 of Cs2NaAsO4 (P21/m), -1.9680
0.3333 of Cs3NbO4 (Pnma), -2.3621
0.1667 of Cs2NaPO4 (P21/m), -2.4645
The mixture's formation energy is -2.2957 and that of the lowest state of Cs15Na3Nb2V2AsPO24 is -2.2895 eV per atom, so the crystal lies 6.2 meV/atom above the mixture at 0 K, without zero-point energy. At 0 K in this potential, Cs15Na3Nb2V2AsPO24 is unstable against decomposition into Cs2NaVO4, Cs3VO4, Cs2NaAsO4, Cs3NbO4 and Cs2NaPO4. A competing phase that the list lacks would raise that height.

Other phases, with the space group that each started in, its formation energy in eV per atom and its height in meV per atom above that mixture's plane, which isn't unique, as the mixture has fewer phases than elements:
Cs3AsO3 (P213) -1.740, 0
CsAs (P21/c) -0.551, 0
CsAs (P21/c) -0.551, 0
Cs3VO4 (Pnma) -2.296, 0
CsAs (P212121) -0.550, +1
Cs3AsO4 (Pnma) -1.941, +3
Cs5As4 (C2/m) -0.540, +4
Cs3PO4 (Pnma) -2.429, +11
Na3NbO4 (C2/m) -2.423, +12
CsAs (P-62m) -0.539, +13
Cs3PO4 (Pmn21) -2.425, +15
Cs3As2 (C2/c) -0.495, +43
Cs2As3 (Fmmm) -0.514, +51
CsNa2NbO4 (I-42m) -2.358, +53
Na5NbO5 (C2/c) -2.139, +62
Cs3VO4 (Pmn21) -2.233, +63
Na3PO4 (P-421c) -2.449, +64
Cs3Na2As4 (C2/m) -0.522, +66
Cs3AsO4 (Pmn21) -1.877, +66
Na3PO4 (Pmn21) -2.442, +72
Na3PO4 (Pm) -2.442, +72
Cs2As (Pnma) -0.454, +75
Cs4As2O5 (Cm) -1.744, +76
Na5NbO5 (C2/m) -2.102, +99
Na3VO4 (Pmn21) -2.269, +101
Cs4V2O7 (C2/m) -2.386, +106
Cs5NbO5 (C2/c) -2.004, +108
Na5VO5 (Pbcm) -2.037, +116
Cs7NbO6 (Ibam) -1.847, +122
Na3VO4 (I-42m) -2.247, +123
Cs3Na2As4 (P-1) -0.463, +124
Na3VO4 (Pbca) -2.243, +127
Cs3As7 (P41) -0.444, +134
Cs3As7 (Pbca) -0.444, +134
Cs2NaAs (P63/mmc) -0.431, +136
Cs3As (P63cm) -0.381, +137
CsNa2As (Pmmn) -0.471, +145
Na4VO4 (P-1) -2.037, +145
Na3As (P63cm) -0.515, +150
Na3As (P63/mmc) -0.514, +150
Cs3As (Fm-3m) -0.360, +158
Cs5NaAs2 (P63/mmc) -0.378, +164
Cs4As2O7 (C2) -1.893, +165
Cs4As2O7 (C2/c) -1.886, +172
CsNa4As4 (C2/m) -0.458, +173
Cs5V3O10 (P41212) -2.406, +174
CsNa5As2 (Immm) -0.465, +175
Cs4P2O7 (P63/mmc) -2.494, +175
Na2O (Fm-3m) -1.399, +178
CsNaAs (C2/m) -0.414, +180
Cs2NaAs7 (P21/c) -0.412, +186
Na5As4 (C2/m) -0.465, +187
Cs3As (P-3c1) -0.331, +187
NaAs (P21/c) -0.461, +188
Cs4P2O7 (P-1) -2.482, +188
Na3As (Fm-3m) -0.474, +190
Na5VO5 (C2/c) -1.962, +192
Cs6NbAs3O (P213) -0.907, +193
NaAs (P212121) -0.454, +195
Cs3As (P63/mmc) -0.309, +209
CsNbO3 (P21/c) -2.694, +218
CsNbO3 (P-1) -2.690, +221
Na4P2O7 (P212121) -2.507, +223
Na3As2 (Immm) -0.431, +224
Na4P2O7 (C2/c) -2.505, +225
Na4P2O7 (P-1) -2.496, +233
Na4V2O7 (C2/c) -2.316, +237
Cs5As3O10 (P212121) -1.871, +239
Na2O (P42/mnm) -1.335, +242
Na2O (Pnnm) -1.335, +242
Na2VO3 (Cmc21) -2.239, +246
Cs3NaAs (P21/c) -0.299, +251
Cs4As (I41/a) -0.260, +252
CsNaO (P4/nmm) -1.259, +252
Cs5P3O10 (C2/c) -2.513, +258
NaNbO3 (Pmc21) -2.692, +259
NaNbO3 (R-3) -2.692, +259
NaNbO3 (Pmmn) -2.691, +260
NaNbO3 (Pnma) -2.689, +262
Cs2Na2As (R-3m) -0.326, +264
Cs3As11 (C2/c) -0.325, +264
Na2VO3 (C2/m) -2.216, +268
Na4V2O7 (C2/m) -2.281, +272
Na2VO3 (Fdd2) -2.211, +274
CsAsO2 (Pbcm) -1.685, +275
Na5VO4 (Pmmn) -1.753, +279
Na5VO4 (Pmn21) -1.740, +292
Cs6VAs4 (P63mc) -0.501, +301
Cs2O (R-3m) -1.138, +308
Cs2O (P-3m1) -1.137, +309
Na2As3 (Fmmm) -0.329, +314
Na5P3O10 (C2/c) -2.506, +320
Na7V5O12 (P-1) -2.279, +321
Na5P3O10 (C2/c) -2.499, +326
CsAsO2 (C2/c) -1.629, +332
Cs3O (P63/mcm) -0.869, +336
Na3VO3 (P-1) -1.890, +337
Na3As7 (P21/c) -0.300, +337
Na4VP2O9 (Pbca) -2.514, +340
Cs5As (Immm) -0.164, +343
Cs2O (Pnma) -1.103, +344
Cs11O3 (P21/c) -0.751, +352
Cs2O (P21/c) -1.092, +354
Cs3NbP2O9 (P21/c) -2.638, +357
Cs3V3O8 (P-3m1) -2.407, +359
Cs5O2 (C2/c) -0.948, +360
Na7NbAs4 (Pmn21) -0.569, +364
Na8VAs4 (Fd-3m) -0.507, +366
CsVO3 (Pbcm) -2.437, +369
Cs9O2 (P21/m) -0.636, +373
NaVO2 (R-3m) -2.341, +374
CsVO3 (C2/c) -2.424, +383
Na2NbAsO6 (C2/c) -2.233, +383
Cs2Nb4O11 (Pnna) -2.780, +390
NaVO2 (P63/mmc) -2.321, +394
NaNbO2 (P63/mmc) -2.448, +399
Cs6O (P63/m) -0.497, +399
Cs4O (I-42d) -0.659, +402
Cs7O (P-6m2) -0.438, +407
Na7V5O12 (C2) -2.192, +408
Na4V2O5 (Fddd) -1.996, +408
Cs2Nb4O11 (C2/m) -2.760, +411
Cs2VPO6 (P21/c) -2.509, +413
CsVO3 (Pnma) -2.392, +415
Na3VP2O8 (C2/c) -2.552, +420
CsAs7 (Pbcm) -0.178, +423
Na3V3O8 (C2/c) -2.384, +425
Na6VAs4 (P63mc) -0.481, +428
Na2Nb4O11 (Cc) -2.749, +444
Cs6Na2O (I4/mmm) -0.404, +445
Na5V6O12 (P-1) -2.358, +446
NaVO2 (C2/m) -2.268, +447
Na2Nb4O11 (C2/c) -2.746, +448
Na2Nb4O11 (R-3c) -2.746, +448
Cs3As5O9 (P31m) -1.603, +448
Na3V3O8 (P-3m1) -2.357, +451
CsNbAsO5 (Pna21) -2.270, +470
Na2V2O5 (Cc) -2.316, +472
Na2V2O5 (Ima2) -2.316, +472
NaAs5 (Pnma) -0.154, +474
NaVO3 (Pnma) -2.370, +476
NaVO3 (C2/c) -2.367, +478
CsAsO3 (P21/c) -1.759, +483
Cs2V3O8 (P4bm) -2.458, +484
Cs (Im-3m) 0.000, +484
Na3V4O8 (P-1) -2.365, +485
Cs (P63/mmc) 0.001, +486
Cs (Pbcm) 0.001, +486
CsNb3O8 (Cmcm) -2.790, +488
CsPO3 (P21/c) -2.542, +494
CsNb3O8 (Pmmn) -2.781, +497
Cs19Na (P2/m) 0.007, +501
NaAs7 (I41/acd) -0.119, +507
Cs2V4O9 (I-42d) -2.497, +507
Cs2V4O9 (P42/m) -2.497, +507
Na3V2PO9 (P1) -2.415, +507
CsAsO3 (Pbcm) -1.734, +508
CsPO3 (Pnma) -2.527, +509
Na2VPO6 (P21/c) -2.450, +510
Cs4Nb11O30 (R-3m) -2.748, +510
Cs15Na (P-6m2) 0.014, +510
Na2VPO6 (Pna21) -2.449, +511
Na2V3O7 (P31c) -2.422, +517
NaNb3O8 (P21/c) -2.777, +518
NaNb3O8 (Ibam) -2.773, +521
Cs5Na (P4/mmm) 0.007, +524
Cs13Na2 (P-1) 0.014, +524
Cs2Nb2As2O11 (P21) -2.249, +528
Na2Nb3O6 (P-31c) -2.514, +529
Cs5Na (C2/m) 0.013, +530
Cs4Na (I4/mmm) 0.008, +532
Na6O (P63/m) -0.530, +534
NaNb3O8 (Pmmn) -2.759, +535
NaVO3 (Ibam) -2.309, +536
Cs4Na (Ibam) 0.014, +538
CsNb3O8 (P21/m) -2.740, +538
Cs2VP2O8 (Pnma) -2.577, +542
Cs3Na (Cmmm) 0.010, +543
Na9V14O35 (P2/c) -2.422, +547
NaNb3O8 (Cmcm) -2.745, +550
Cs3Na (P63/mmc) 0.017, +551
Na3V5O12 (Ia-3d) -2.432, +552
Cs5Na2 (C2/c) 0.016, +556
Cs3Na (Pm-3m) 0.023, +557
Na2V3O7 (P-1) -2.381, +558
Na3V5O10 (P-1) -2.383, +558
Na3V5O10 (P1) -2.383, +558
Cs7Na3 (P63mc) 0.019, +562
Cs2Na (I4/mmm) 0.014, +564
CsV2O5 (P21/c) -2.462, +564
Na3AsP2O9 (P212121) -2.245, +566
Na3VP2O9 (P21/m) -2.428, +570
NaAs15 (P-1) -0.050, +572
NaV2O4 (Pnma) -2.429, +576
Na3VP2O9 (C2/m) -2.421, +578
Cs2VAs2 (Ibam) -0.550, +579
NaPO3 (P-1) -2.496, +580
CsV2O4 (Pmmn) -2.397, +581
CsNb5O13 (Pbcm) -2.792, +583
NaPO3 (I41/a) -2.492, +583
Na6Nb8P5O35 (R32) -2.688, +584
NaPO3 (Pnma) -2.491, +585
NaPO3 (P21/c) -2.490, +586
Cs7Na4 (P-6m2) 0.031, +587
CsV2O5 (Pmmn) -2.440, +587
Cs4Na3 (P-3) 0.021, +589
CsNb2PO8 (R3) -2.741, +589
Cs8Na3 (R-3) 0.053, +591
Cs3V5O14 (P31m) -2.401, +591
Cs5Na4 (C2/m) 0.022, +594
CsVPO5 (P212121) -2.570, +600
Cs6Na5 (Immm) 0.027, +600
CsNb2O4 (Pbcm) -2.527, +600
CsNa (Cmcm) 0.020, +602
Cs6Na7 (P63/mmc) 0.017, +607
NaV2O4 (Pmmn) -2.396, +609
CsNa2 (P63/mmc) -0.005, +610
Na2VP2O8 (P21/c) -2.534, +615
NaV2O4 (C2/c) -2.390, +616
As (R-3m) 0.000, +618
Cs2Na3 (Fdd2) 0.017, +619
NaVAsO5 (P21/c) -2.077, +621
Cs3Na2 (R-3c) 0.058, +621
As (Cmce) 0.004, +622
NaV2O5 (Pmmn) -2.423, +628
NaNb2AsO8 (P21/c) -2.386, +629
NaV2O5 (Pmmn) -2.420, +631
Na2V3O8 (P4bm) -2.341, +631
NaVPO5 (P21/c) -2.560, +634
CsNb4AsO13 (Cmc21) -2.564, +634
NaNb3O6 (Immm) -2.645, +635
NaV2O5 (Pnma) -2.416, +635
CsNa3 (C2/m) 0.005, +636
NaNb2PO8 (P21) -2.703, +643
Cs2Na5 (C2/m) 0.020, +644
Cs2Na7 (R-3m) 0.008, +644
NaNb2O4 (Pbcm) -2.510, +645
Na2VP2O8 (P4bm) -2.495, +654
Cs3Na11 (Immm) 0.025, +663
CsNa5 (F-43m) 0.018, +665
NaNb4AsO13 (Cmc21) -2.538, +670
CsNbV2O8 (P21/m) -2.517, +674
CsNbV2O8 (P-3m1) -2.515, +676
CsV2O5 (P6mm) -2.350, +677
CsNa12 (I4/mmm) 0.012, +677
Na (Im-3m) 0.000, +680
Na (I-43d) 0.000, +680
Na (P63/mmc) 0.000, +680
NaNb13O33 (P1) -2.787, +690
NaNb13O33 (C2/m) -2.787, +690
NaNb4O8 (Pmmn) -2.655, +691
Cs3Na13 (Amm2) 0.048, +692
CsNa7 (Immm) 0.036, +692
Cs2V5O13 (I4mm) -2.405, +693
Na2V6O13 (C2/m) -2.423, +711
NaV3O6 (P-1) -2.409, +713
Cs2V2P2O11 (P21/c) -2.465, +717
Na4Nb9P6O39 (P21212) -2.683, +720
Na3V5O14 (P31m) -2.294, +725
Nb2O5 (C2/c) -2.814, +726
CsO (Immm) -1.197, +730
CsVP2O7 (P21/c) -2.605, +730
Na2VAs2 (Ibam) -0.471, +737
Nb2O5 (C2/m) -2.799, +740
CsNbP2O8 (P21/c) -2.641, +741
As (Pm-3m) 0.123, +741
CsO (Cmce) -1.185, +742
Nb2O5 (C2/m) -2.797, +743
NaNb6O16 (Amm2) -2.663, +745
Nb2O5 (P2) -2.794, +746
CsNbP2O8 (C2/m) -2.636, +746
NaV3O7 (C2) -2.396, +749
CsNbAs2O8 (C2/m) -1.971, +749
NaNb14O36 (Immm) -2.731, +749
Na5V12O32 (Cm) -2.363, +750
Nb12O29 (Cmcm) -2.788, +756
Nb12O29 (C2/m) -2.787, +757
NbVO4 (I41md) -2.724, +757
CsO (P-62m) -1.167, +760
CsV3O8 (P21/m) -2.386, +761
NbVO4 (C2/m) -2.719, +762
Nb9AsO25 (C2) -2.677, +767
Nb9AsO25 (P4/n) -2.677, +767
NaO (P-62m) -1.256, +768
NaV4O8 (Cm) -2.416, +769
Nb9PO25 (I-4) -2.788, +770
Nb9PO25 (C2) -2.788, +770
Nb9PO25 (P4/n) -2.788, +770
Na2V3P2O13 (Pccn) -2.463, +770
NbVO4 (Pbcn) -2.711, +770
NaO (Immm) -1.248, +777
NaO (Cmce) -1.245, +779
NaV6O11 (P63mc) -2.463, +781
NaV6O11 (Cmc21) -2.463, +781
NaV6O11 (P63/mmc) -2.462, +782
NaO (P63/mmc) -1.242, +783
NbVO4 (Cmm2) -2.696, +785
Na2V6O15 (Cm) -2.363, +791
Nb2VO6 (P42/mnm) -2.715, +795
Nb3O7 (I4/mmm) -2.752, +796
CsV3O8 (Pm) -2.344, +802
Na2V2As2O (I4/mmm) -1.028, +808
NaV2P2O9 (Pnma) -2.541, +821
NaV3O8 (P21/m) -2.340, +823
NaV5O10 (P1) -2.394, +830
CsV10O15 (Cmce) -2.452, +834
Nb5O12 (P1) -2.711, +834
Na2V5O13 (I4mm) -2.284, +835
NbO2 (I41/a) -2.730, +838
NbO2 (P21/c) -2.730, +838
NaV3O8 (Pmmn) -2.324, +839
NbO2 (I41/a) -2.728, +840
NaV3O8 (P21/m) -2.322, +841
As17P (P1) 0.009, +848
CsNb10O18 (P21/c) -2.627, +849
Cs2As2P (Fmmm) -0.504, +855
NaNb10O18 (P21/c) -2.623, +859
NaV4O10 (C2/m) -2.345, +864
CsNb8O14 (Pbam) -2.584, +868
Nb6O13 (C2/m) -2.689, +869
Nb4As2O13 (P1) -2.335, +870
CsV3O8 (P-3m1) -2.274, +872
CsVP2O8 (P21/c) -2.465, +873
V2O3 (C2/c) -2.523, +875
V3O5 (P21/c) -2.520, +876
V3O5 (C2/c) -2.520, +876
NaV3P3O12 (Imma) -2.555, +876
V3O5 (C2/c) -2.520, +877
NbV3O8 (Cm) -2.558, +879
NbO2 (P21/c) -2.688, +880
V2O3 (Ia-3) -2.516, +882
NaV3P3O13 (P21/m) -2.537, +892
V4O7 (P-1) -2.504, +892
CsAs3O8 (C2/c) -1.548, +893
CsNb3P3O15 (Pnnm) -2.587, +899
V5O9 (P-1) -2.494, +901
Cs5As2P2 (C2/m) -0.525, +901
V3As2O9 (Cm) -2.089, +902
Na3P4O12 (P21/c) -2.297, +904
V6O11 (P-1) -2.483, +911
V3As2O9 (P4bm) -2.080, +912
V6O11 (P-1) -2.482, +913
CsV13O18 (R3) -2.392, +917
NaV6O15 (Cm) -2.349, +917
V7O13 (P-1) -2.475, +919
NbVO5 (P4/nmm) -2.543, +921
V8O15 (P-1) -2.473, +922
As2O3 (Fd-3m) -1.346, +923
V9O17 (P-1) -2.468, +926
V9O17 (P-1) -2.467, +927
Na2Nb2P6O21 (P63/m) -2.542, +929
As2O3 (P21/c) -1.340, +929
As2O3 (P21/c) -1.336, +932
NbVO5 (P21/c) -2.531, +933
NbPO5 (P4/nmm) -2.695, +934
NbPO5 (P4/nmm) -2.695, +934
NbAsO5 (P4/n) -2.125, +936
NbVO5 (Pnma) -2.528, +937
CsAsP2O8 (P-3) -2.157, +946
V2AsO6 (P212121) -2.128, +952
VO2 (P21/c) -2.441, +952
NaV2P3O12 (R-3c) -2.479, +953
NbPO5 (P21/c) -2.675, +954
V5O8 (C2/m) -2.443, +954
NbPO5 (Pna21) -2.673, +956
NaVP2O8 (P21/c) -2.396, +959
V2O3 (C2/m) -2.439, +959
Nb7O13 (P1) -2.618, +960
VO2 (P42/mnm) -2.433, +960
NaV2P4O14 (P-1) -2.517, +963
CsVP2O8 (C2/m) -2.374, +964
NbAsO5 (Pna21) -2.094, +968
Na3VP8O23 (P4132) -2.452, +968
V2AsO6 (P42/mnm) -2.111, +968

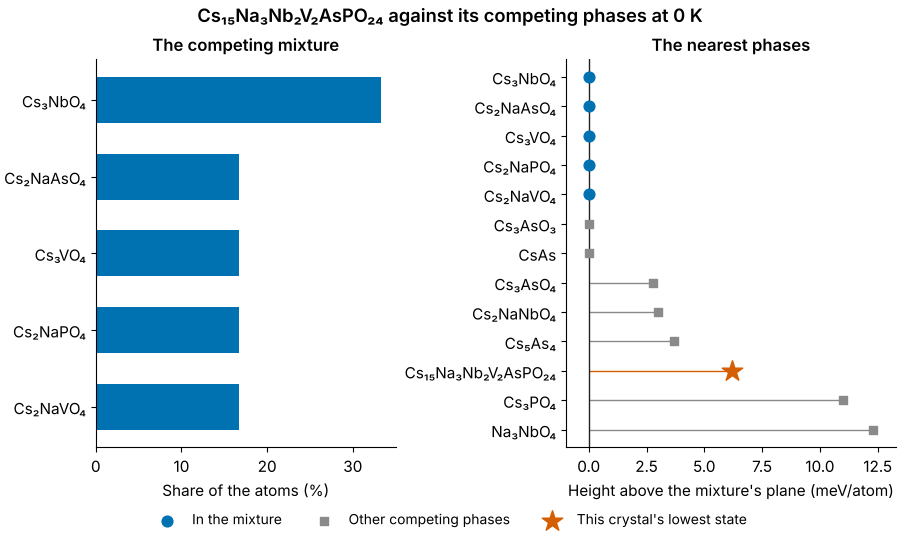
At 0 K the lowest state of Cs15Na3Nb2V2AsPO24 lies 6.2 meV/atom above the lowest mixture of the competing phases that were tried, which by shares of the atoms is 33% Cs3NbO4, 17% Cs2NaAsO4, 17% Cs3VO4, 17% Cs2NaPO4 and 17% Cs2NaVO4. On the right, the lowest form of each nearby phase is set against a plane through the mixture's energies. With fewer phases than elements that plane isn't unique, so the other phases' heights depend on its choice.

## The polymorphs against temperature

A polymorph is one ordered structure, or one framework with all its orderings, and states of nearly the same structure count as one. Its free energy is its static energy, with the free energy of its own orderings if it has any, plus harmonic vibrations, which for a framework are interpolated between those of up to three orderings. The symmetry copies of a framework's lowest ordering don't count as entropy in it, though some may remain where its symmetry wasn't found. Polymorphs don't mix: at each temperature the crystal takes the one of lowest free energy. The harmonic estimate flatters floppy frameworks, above all when hot, and knows nothing of melting. Orderings are worked out for only a few frameworks at most, so any other polymorph has no entropy of mixing, and its free energy is an upper bound.

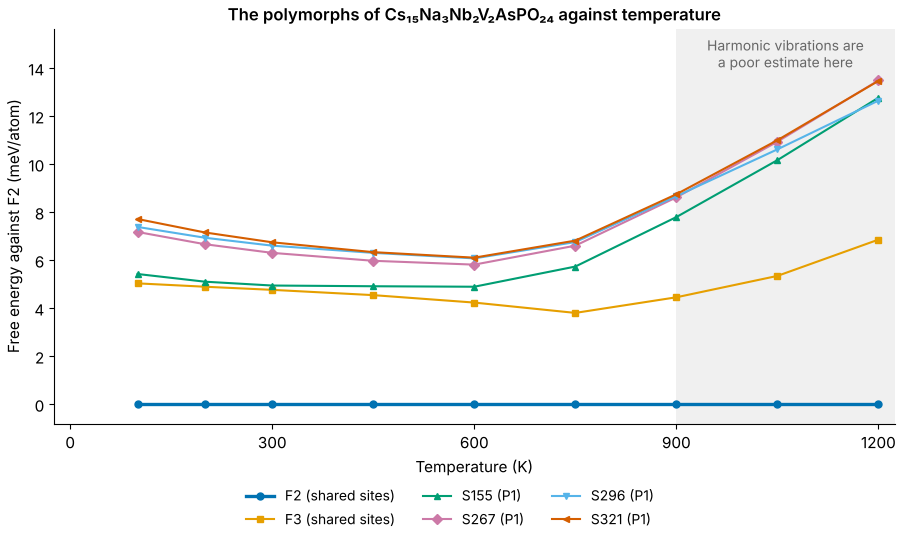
The free energies of the 6 polymorphs that come nearest to the lowest at some temperature up to 900 K, each with harmonic vibrations and any orderings of its own. The lowest is F2 from 100 to 900 K. The next is F3 at 300 K, 4.8 meV/atom higher, and F3 at 900 K, 4.4 meV/atom higher.

